# Valence photoemission: LuGa2W3, polymorph S1

LuGa2W3 is treated as an alloy, with no charges.

An X-ray ejects a valence electron from close to a nucleus, where its orbital is much as in the free atom. So the spectrum is the density of filled states, with each element's s, p, d and f parts weighted by that atomic shell's cross-section: I(E) = Σ (σ/s) × D(E), with s the share that is explained below. The weights fall at different rates as the photons harden, so two photon energies tell the orbitals apart.

The states are from r²SCAN, at a cutoff of 500 eV, on the structure that r²SCAN+rVV10 relaxed, and are repeated in LAK, a meta-GGA of another design, for an error bar. Their energies are Kohn–Sham levels, which put localised bands at too small a binding energy. Spin–orbit splitting, satellites, lifetimes and the angle of emission are left out. Spectra are broadened to 0.6 eV at half height.

A cross-section is for a whole electron, while D(E) counts only the part of each state that lies inside the atoms' spheres. So each cross-section is divided by the share of the free atom's orbital that lies inside the same sphere. That is rough where the share is small, as for a cation's empty outer shells.

Nothing bound by more than 34 eV is shown, nor these shells, which lie near that limit or are frozen in the core: W 4f.

Polymorph S1 has the space group P21/m and 24 atoms in its cell. Taken as metals: LuGa2W3, LuGa2, W.

For reference, LuGa2 and W are relaxed in the same way and put through the same calculation. They made up the lowest mixture of competing phases at 0 K in the learned potential of the structure search. DFT may favour another mixture, so a sample that split could hold other phases, with other spectra.

The cross-sections are calculated for free atoms in their ground configurations, in the Hartree–Fock–Slater model, without relativity. For each electron of a shell l they are σ = (4π²αω/3)[l R(l − 1)² + (l + 1) R(l + 1)²]/(2l + 1), with R the radial dipole integral to the continuum. Each orbital is given the cross-section of the element's outermost shell of that kind. Where the filled s or p shell beneath is in the valence too, states within 6 eV of that deep band's peak are given the deep shell's cross-section instead. A d or f part with no such shell in the valence is mostly the neighbours' tails, and gets no weight.

| Shell | Level in the free atom (eV) | Barns per electron at 1.5 keV | Barns per electron at 6 keV | Radius set for the sphere (Å) | Share inside it |
| --- | --- | --- | --- | --- | --- |
| Ga 4s | -11.4 | 585 | 32.7 | 1.22 | 0.576 |
| Ga 4p | -4.9 | 236 | 5.33 | 1.22 | 0.267 |
| Ga 3d | -27.8 | 1440 | 7.24 | 1.22 | 0.994 |
| Lu 6s | -5.7 | 204 | 15.5 | 1.45 | 0.202 |
| Lu 6p | -3.1 | 86.6 | 5.57 | 1.45 | 0.0512 |
| Lu 5p | -34.9 | 2190 | 141 | 1.45 | 0.984 |
| Lu 5d | -5.3 | 940 | 26.9 | 1.45 | 0.724 |
| Lu 4f | -24.7 | 6690 | 36.2 | 1.45 | 0.999 |
| W 6s | -6.6 | 271 | 20.8 | 1.45 | 0.309 |
| W 6p | -3.4 | 113 | 7.55 | 1.45 | 0.0901 |
| W 5d | -9.3 | 1600 | 50.6 | 1.45 | 0.881 |

## LuGa2W3, polymorph S1

In r²SCAN, on a 9×6×3 mesh, the Fermi level is at 9.1547 eV. The settings and the last cycles are below, and then, as a sample of VASP's projections, those of the highest filled band at the first k-point. The atoms are 8 Ga, 4 Lu, 12 W, in that order.

```
ENCUT = 500
ISMEAR = 0
SIGMA = 0.1
METAGGA = R2SCAN
LORBIT = 1
RWIGS = 1.22 1.45 1.45

       N       E                     dE             d eps       ncg     rms          rms(c)
DAV:   6    -0.891103819652E+03    0.31740E-04   -0.49987E-05 15832   0.201E-02    0.311E-02
DAV:   7    -0.891103822846E+03   -0.31940E-05   -0.11085E-05 13000   0.138E-02
   1 F= -.89110382E+03 E0= -.89109308E+03  d E =-.214836E-01

band   186 # energy    8.94414546 # occ.  1.99709391
ion      s     py     pz     px    dxy    dyz    dz2    dxz  x2-y2  fy3x2   fxyz   fyz2    fz3   fxz2   fzx2    fx3    tot
    1  0.000  0.027  0.000  0.000  0.000  0.000  0.000  0.000  0.000  0.000  0.000  0.000  0.000  0.000  0.000  0.000  0.027
    2  0.000  0.000  0.000  0.000  0.000  0.000  0.000  0.000  0.000  0.000  0.000  0.000  0.000  0.000  0.000  0.000  0.000
    3  0.000  0.027  0.000  0.000  0.000  0.000  0.000  0.000  0.000  0.000  0.000  0.000  0.000  0.000  0.000  0.000  0.027
    4  0.000  0.000  0.000  0.000  0.000  0.000  0.000  0.000  0.000  0.000  0.000  0.000  0.000  0.000  0.000  0.000  0.000
    5  0.000  0.027  0.000  0.000  0.000  0.000  0.000  0.000  0.000  0.000  0.000  0.000  0.000  0.000  0.000  0.000  0.027
    6  0.000  0.000  0.000  0.000  0.000  0.000  0.000  0.000  0.000  0.000  0.000  0.000  0.000  0.000  0.000  0.000  0.000
    7  0.000  0.027  0.000  0.000  0.000  0.000  0.000  0.000  0.000  0.000  0.000  0.000  0.000  0.000  0.000  0.000  0.027
    8  0.000  0.000  0.000  0.000  0.000  0.000  0.000  0.000  0.000  0.000  0.000  0.000  0.000  0.000  0.000  0.000  0.000
    9  0.000  0.005  0.000  0.000  0.000  0.017  0.000  0.000  0.000  0.001  0.000  0.000  0.000  0.000  0.000  0.000  0.023
   10  0.000  0.005  0.000  0.000  0.000  0.016  0.000  0.000  0.000  0.001  0.000  0.000  0.000  0.000  0.000  0.000  0.022
   11  0.000  0.005  0.000  0.000  0.000  0.016  0.000  0.000  0.000  0.001  0.000  0.000  0.000  0.000  0.000  0.000  0.022
   12  0.000  0.005  0.000  0.000  0.000  0.017  0.000  0.000  0.000  0.001  0.000  0.000  0.000  0.000  0.000  0.000  0.023
   13  0.000  0.028  0.000  0.000  0.000  0.000  0.000  0.000  0.000  0.001  0.000  0.001  0.000  0.000  0.000  0.000  0.030
   14  0.000  0.019  0.000  0.000  0.000  0.011  0.000  0.000  0.000  0.001  0.000  0.001  0.000  0.000  0.000  0.000  0.031
   15  0.000  0.019  0.000  0.000  0.000  0.011  0.000  0.000  0.000  0.001  0.000  0.001  0.000  0.000  0.000  0.000  0.031
   16  0.000  0.028  0.000  0.000  0.000  0.000  0.000  0.000  0.000  0.001  0.000  0.001  0.000  0.000  0.000  0.000  0.030
   17  0.000  0.019  0.000  0.000  0.000  0.004  0.000  0.000  0.000  0.000  0.000  0.001  0.000  0.000  0.000  0.000  0.024
   18  0.000  0.019  0.000  0.000  0.000  0.004  0.000  0.000  0.000  0.000  0.000  0.001  0.000  0.000  0.000  0.000  0.024
   19  0.000  0.028  0.000  0.000  0.000  0.000  0.000  0.000  0.000  0.001  0.000  0.001  0.000  0.000  0.000  0.000  0.030
   20  0.000  0.018  0.000  0.000  0.000  0.011  0.000  0.000  0.000  0.001  0.000  0.001  0.000  0.000  0.000  0.000  0.031
   21  0.000  0.018  0.000  0.000  0.000  0.011  0.000  0.000  0.000  0.001  0.000  0.001  0.000  0.000  0.000  0.000  0.031
   22  0.000  0.028  0.000  0.000  0.000  0.000  0.000  0.000  0.000  0.001  0.000  0.001  0.000  0.000  0.000  0.000  0.030
   23  0.000  0.019  0.000  0.000  0.000  0.004  0.000  0.000  0.000  0.000  0.000  0.001  0.000  0.000  0.000  0.000  0.024
   24  0.000  0.019  0.000  0.000  0.000  0.004  0.000  0.000  0.000  0.000  0.000  0.001  0.000  0.000  0.000  0.000  0.024
tot    0.000  0.392  0.000  0.000  0.000  0.124  0.000  0.000  0.000  0.010  0.000  0.011  0.000  0.000  0.000  0.000  0.538
```

In LAK, on a 9×6×3 mesh, the Fermi level is at 9.4255 eV. The settings and the last cycles are below, and then, as a sample of VASP's projections, those of the highest filled band at the first k-point. The atoms are 8 Ga, 4 Lu, 12 W, in that order.

```
ENCUT = 500
ISMEAR = 0
SIGMA = 0.1
METAGGA = LAK
LORBIT = 1
RWIGS = 1.22 1.45 1.45

       N       E                     dE             d eps       ncg     rms          rms(c)
DAV:  28     0.855757895150E+03   -0.11939E-03   -0.17237E-05 12584   0.264E-02    0.793E-02
DAV:  29     0.855757906142E+03    0.10992E-04   -0.11965E-05 11696   0.140E-02
   1 F= 0.85575791E+03 E0= 0.85576896E+03  d E =-.221021E-01

band   186 # energy    9.02675516 # occ.  1.99999998
ion      s     py     pz     px    dxy    dyz    dz2    dxz  x2-y2  fy3x2   fxyz   fyz2    fz3   fxz2   fzx2    fx3    tot
    1  0.000  0.025  0.000  0.000  0.000  0.000  0.000  0.000  0.000  0.000  0.000  0.000  0.000  0.000  0.000  0.000  0.025
    2  0.000  0.000  0.000  0.000  0.000  0.000  0.000  0.000  0.000  0.000  0.000  0.000  0.000  0.000  0.000  0.000  0.000
    3  0.000  0.025  0.000  0.000  0.000  0.000  0.000  0.000  0.000  0.000  0.000  0.000  0.000  0.000  0.000  0.000  0.025
    4  0.000  0.000  0.000  0.000  0.000  0.000  0.000  0.000  0.000  0.000  0.000  0.000  0.000  0.000  0.000  0.000  0.000
    5  0.000  0.025  0.000  0.000  0.000  0.000  0.000  0.000  0.000  0.000  0.000  0.000  0.000  0.000  0.000  0.000  0.025
    6  0.000  0.000  0.000  0.000  0.000  0.000  0.000  0.000  0.000  0.000  0.000  0.000  0.000  0.000  0.000  0.000  0.000
    7  0.000  0.025  0.000  0.000  0.000  0.000  0.000  0.000  0.000  0.000  0.000  0.000  0.000  0.000  0.000  0.000  0.025
    8  0.000  0.000  0.000  0.000  0.000  0.000  0.000  0.000  0.000  0.000  0.000  0.000  0.000  0.000  0.000  0.000  0.000
    9  0.000  0.005  0.000  0.000  0.000  0.015  0.000  0.000  0.000  0.001  0.000  0.000  0.000  0.000  0.000  0.000  0.021
   10  0.000  0.005  0.000  0.000  0.000  0.014  0.000  0.000  0.000  0.001  0.000  0.000  0.000  0.000  0.000  0.000  0.020
   11  0.000  0.005  0.000  0.000  0.000  0.014  0.000  0.000  0.000  0.001  0.000  0.000  0.000  0.000  0.000  0.000  0.020
   12  0.000  0.005  0.000  0.000  0.000  0.015  0.000  0.000  0.000  0.001  0.000  0.000  0.000  0.000  0.000  0.000  0.021
   13  0.000  0.030  0.000  0.000  0.000  0.000  0.000  0.000  0.000  0.001  0.000  0.001  0.000  0.000  0.000  0.000  0.031
   14  0.000  0.020  0.000  0.000  0.000  0.009  0.000  0.000  0.000  0.001  0.000  0.001  0.000  0.000  0.000  0.000  0.031
   15  0.000  0.020  0.000  0.000  0.000  0.009  0.000  0.000  0.000  0.001  0.000  0.001  0.000  0.000  0.000  0.000  0.031
   16  0.000  0.030  0.000  0.000  0.000  0.000  0.000  0.000  0.000  0.001  0.000  0.001  0.000  0.000  0.000  0.000  0.031
   17  0.000  0.020  0.000  0.000  0.000  0.004  0.000  0.000  0.000  0.000  0.000  0.001  0.000  0.000  0.000  0.000  0.025
   18  0.000  0.020  0.000  0.000  0.000  0.004  0.000  0.000  0.000  0.000  0.000  0.001  0.000  0.000  0.000  0.000  0.025
   19  0.000  0.030  0.000  0.000  0.000  0.000  0.000  0.000  0.000  0.001  0.000  0.001  0.000  0.000  0.000  0.000  0.032
   20  0.000  0.020  0.000  0.000  0.000  0.010  0.000  0.000  0.000  0.001  0.000  0.001  0.000  0.000  0.000  0.000  0.031
   21  0.000  0.020  0.000  0.000  0.000  0.010  0.000  0.000  0.000  0.001  0.000  0.001  0.000  0.000  0.000  0.000  0.031
   22  0.000  0.030  0.000  0.000  0.000  0.000  0.000  0.000  0.000  0.001  0.000  0.001  0.000  0.000  0.000  0.000  0.032
   23  0.000  0.020  0.000  0.000  0.000  0.003  0.000  0.000  0.000  0.000  0.000  0.001  0.000  0.000  0.000  0.000  0.025
   24  0.000  0.020  0.000  0.000  0.000  0.003  0.000  0.000  0.000  0.000  0.000  0.001  0.000  0.000  0.000  0.000  0.025
tot    0.000  0.398  0.000  0.000  0.000  0.111  0.000  0.000  0.000  0.011  0.000  0.010  0.000  0.000  0.000  0.000  0.531
```

The filled states of r²SCAN, per eV and atom, summed from VASP's projections with a Gaussian of standard deviation 0.15 eV, and the two spectra in barns per eV and atom, are below. Rows with next to no filled states are left out.

| Binding energy (eV) | Ga s | Ga p | Ga d | Lu s | Lu p | Lu d | Lu f | W s | W p | W d | W f | At 1.5 keV | At 6 keV |
| --- | --- | --- | --- | --- | --- | --- | --- | --- | --- | --- | --- | --- | --- |
| -0.2 | 0.000 | 0.001 | 0.000 | 0.000 | 0.000 | 0.003 | 0.000 | 0.000 | 0.001 | 0.009 | 0.000 | 60.8 | 2.04 |
| 0.0 | 0.001 | 0.004 | 0.002 | 0.001 | 0.001 | 0.012 | 0.000 | 0.001 | 0.008 | 0.050 | 0.002 | 156 | 5.31 |
| 0.2 | 0.001 | 0.011 | 0.004 | 0.001 | 0.002 | 0.023 | 0.001 | 0.002 | 0.022 | 0.121 | 0.004 | 283 | 9.69 |
| 0.4 | 0.002 | 0.015 | 0.004 | 0.002 | 0.002 | 0.025 | 0.001 | 0.003 | 0.033 | 0.170 | 0.005 | 399 | 13.7 |
| 0.6 | 0.002 | 0.020 | 0.005 | 0.002 | 0.003 | 0.028 | 0.001 | 0.004 | 0.039 | 0.200 | 0.006 | 493 | 17 |
| 0.8 | 0.002 | 0.029 | 0.005 | 0.002 | 0.003 | 0.034 | 0.002 | 0.005 | 0.044 | 0.226 | 0.007 | 580 | 20 |
| 1.0 | 0.003 | 0.038 | 0.007 | 0.002 | 0.004 | 0.046 | 0.002 | 0.007 | 0.056 | 0.263 | 0.008 | 664 | 22.8 |
| 1.2 | 0.003 | 0.042 | 0.007 | 0.002 | 0.005 | 0.046 | 0.002 | 0.007 | 0.056 | 0.289 | 0.008 | 736 | 25.2 |
| 1.4 | 0.003 | 0.044 | 0.006 | 0.002 | 0.004 | 0.040 | 0.002 | 0.007 | 0.053 | 0.323 | 0.009 | 808 | 27.5 |
| 1.6 | 0.004 | 0.050 | 0.006 | 0.002 | 0.005 | 0.039 | 0.002 | 0.007 | 0.054 | 0.372 | 0.009 | 902 | 30.6 |
| 1.8 | 0.004 | 0.061 | 0.006 | 0.002 | 0.007 | 0.040 | 0.003 | 0.008 | 0.066 | 0.443 | 0.009 | 995 | 33.7 |
| 2.0 | 0.004 | 0.068 | 0.006 | 0.002 | 0.008 | 0.042 | 0.003 | 0.009 | 0.068 | 0.440 | 0.010 | 1050 | 35.5 |
| 2.2 | 0.005 | 0.070 | 0.005 | 0.002 | 0.008 | 0.039 | 0.003 | 0.010 | 0.060 | 0.452 | 0.010 | 1080 | 36.3 |
| 2.4 | 0.005 | 0.071 | 0.005 | 0.003 | 0.009 | 0.034 | 0.003 | 0.010 | 0.056 | 0.481 | 0.010 | 1100 | 36.8 |
| 2.6 | 0.005 | 0.075 | 0.005 | 0.003 | 0.009 | 0.030 | 0.003 | 0.008 | 0.052 | 0.498 | 0.009 | 1100 | 36.6 |
| 2.8 | 0.006 | 0.073 | 0.005 | 0.003 | 0.009 | 0.025 | 0.003 | 0.006 | 0.045 | 0.481 | 0.007 | 1060 | 34.9 |
| 3.0 | 0.006 | 0.060 | 0.004 | 0.003 | 0.007 | 0.018 | 0.003 | 0.005 | 0.038 | 0.438 | 0.006 | 971 | 32 |
| 3.2 | 0.006 | 0.050 | 0.003 | 0.004 | 0.005 | 0.014 | 0.003 | 0.005 | 0.034 | 0.397 | 0.005 | 861 | 28.3 |
| 3.4 | 0.007 | 0.037 | 0.003 | 0.005 | 0.004 | 0.009 | 0.003 | 0.006 | 0.029 | 0.329 | 0.004 | 741 | 24.4 |
| 3.6 | 0.008 | 0.029 | 0.003 | 0.005 | 0.003 | 0.007 | 0.004 | 0.008 | 0.024 | 0.273 | 0.003 | 629 | 20.8 |
| 3.8 | 0.009 | 0.029 | 0.003 | 0.007 | 0.003 | 0.007 | 0.005 | 0.012 | 0.022 | 0.211 | 0.002 | 551 | 18.2 |
| 4.0 | 0.011 | 0.026 | 0.002 | 0.007 | 0.003 | 0.006 | 0.007 | 0.018 | 0.021 | 0.184 | 0.002 | 539 | 17.6 |
| 4.2 | 0.014 | 0.026 | 0.002 | 0.006 | 0.003 | 0.006 | 0.012 | 0.027 | 0.023 | 0.203 | 0.003 | 643 | 19.6 |
| 4.4 | 0.016 | 0.028 | 0.003 | 0.006 | 0.003 | 0.006 | 0.021 | 0.042 | 0.031 | 0.271 | 0.003 | 1140 | 24.5 |
| 4.6 | 0.015 | 0.025 | 0.002 | 0.005 | 0.002 | 0.006 | 0.053 | 0.048 | 0.031 | 0.274 | 0.003 | 3520 | 38.1 |
| 4.8 | 0.016 | 0.024 | 0.002 | 0.005 | 0.002 | 0.006 | 0.609 | 0.049 | 0.025 | 0.226 | 0.002 | 10800 | 76.4 |
| 5.0 | 0.015 | 0.023 | 0.002 | 0.005 | 0.002 | 0.005 | 3.977 | 0.052 | 0.022 | 0.196 | 0.001 | 21000 | 130 |
| 5.2 | 0.015 | 0.026 | 0.002 | 0.005 | 0.002 | 0.005 | 5.335 | 0.058 | 0.020 | 0.169 | 0.001 | 23300 | 141 |
| 5.4 | 0.019 | 0.025 | 0.002 | 0.006 | 0.002 | 0.005 | 1.401 | 0.071 | 0.021 | 0.154 | 0.001 | 14400 | 92.5 |
| 5.6 | 0.017 | 0.018 | 0.002 | 0.004 | 0.002 | 0.004 | 0.105 | 0.065 | 0.016 | 0.122 | 0.001 | 5160 | 40.7 |
| 5.8 | 0.016 | 0.013 | 0.001 | 0.002 | 0.001 | 0.004 | 0.014 | 0.059 | 0.013 | 0.091 | 0.000 | 1250 | 17.3 |
| 6.0 | 0.017 | 0.011 | 0.001 | 0.002 | 0.001 | 0.003 | 0.007 | 0.052 | 0.013 | 0.060 | 0.000 | 363 | 10.5 |
| 6.2 | 0.021 | 0.009 | 0.001 | 0.001 | 0.001 | 0.002 | 0.004 | 0.039 | 0.011 | 0.034 | 0.000 | 209 | 8.32 |
| 6.4 | 0.029 | 0.010 | 0.001 | 0.001 | 0.001 | 0.003 | 0.004 | 0.039 | 0.011 | 0.029 | 0.000 | 172 | 7.48 |
| 6.6 | 0.034 | 0.010 | 0.001 | 0.001 | 0.001 | 0.004 | 0.003 | 0.035 | 0.011 | 0.024 | 0.000 | 152 | 6.92 |
| 6.8 | 0.035 | 0.009 | 0.001 | 0.001 | 0.001 | 0.004 | 0.002 | 0.028 | 0.009 | 0.017 | 0.000 | 130 | 6.13 |
| 7.0 | 0.030 | 0.006 | 0.001 | 0.001 | 0.001 | 0.003 | 0.001 | 0.022 | 0.007 | 0.011 | 0.000 | 112 | 5.44 |
| 7.2 | 0.034 | 0.006 | 0.001 | 0.001 | 0.001 | 0.003 | 0.001 | 0.021 | 0.006 | 0.010 | 0.000 | 110 | 5.46 |
| 7.4 | 0.050 | 0.007 | 0.001 | 0.001 | 0.002 | 0.004 | 0.001 | 0.023 | 0.007 | 0.012 | 0.000 | 122 | 6.12 |
| 7.6 | 0.064 | 0.008 | 0.002 | 0.001 | 0.002 | 0.006 | 0.001 | 0.025 | 0.008 | 0.013 | 0.000 | 129 | 6.56 |
| 7.8 | 0.052 | 0.007 | 0.001 | 0.001 | 0.002 | 0.005 | 0.000 | 0.022 | 0.006 | 0.009 | 0.000 | 125 | 6.44 |
| 8.0 | 0.056 | 0.006 | 0.002 | 0.001 | 0.002 | 0.004 | 0.000 | 0.022 | 0.006 | 0.008 | 0.000 | 119 | 6.26 |
| 8.2 | 0.063 | 0.006 | 0.002 | 0.001 | 0.003 | 0.004 | 0.000 | 0.022 | 0.005 | 0.007 | 0.000 | 113 | 6.04 |
| 8.4 | 0.053 | 0.004 | 0.002 | 0.001 | 0.003 | 0.002 | 0.000 | 0.018 | 0.004 | 0.005 | 0.000 | 101 | 5.46 |
| 8.6 | 0.042 | 0.003 | 0.001 | 0.001 | 0.002 | 0.001 | 0.000 | 0.016 | 0.003 | 0.003 | 0.000 | 89.8 | 4.94 |
| 8.8 | 0.048 | 0.004 | 0.001 | 0.002 | 0.003 | 0.001 | 0.000 | 0.017 | 0.003 | 0.003 | 0.000 | 87.6 | 4.89 |
| 9.0 | 0.054 | 0.004 | 0.001 | 0.002 | 0.003 | 0.001 | 0.000 | 0.020 | 0.003 | 0.003 | 0.000 | 86.1 | 4.86 |
| 9.2 | 0.044 | 0.003 | 0.001 | 0.002 | 0.003 | 0.001 | 0.000 | 0.014 | 0.002 | 0.002 | 0.000 | 77.8 | 4.41 |
| 9.4 | 0.041 | 0.003 | 0.001 | 0.002 | 0.002 | 0.001 | 0.000 | 0.012 | 0.001 | 0.001 | 0.000 | 66.5 | 3.79 |
| 9.6 | 0.033 | 0.002 | 0.001 | 0.002 | 0.002 | 0.000 | 0.000 | 0.010 | 0.001 | 0.001 | 0.000 | 55.8 | 3.2 |
| 14.4 | 0.000 | 0.000 | 0.001 | 0.000 | 0.000 | 0.000 | 0.000 | 0.000 | 0.000 | 0.000 | 0.000 | 187 | 0.959 |
| 14.6 | 0.000 | 0.000 | 0.089 | 0.000 | 0.000 | 0.000 | 0.000 | 0.000 | 0.000 | 0.000 | 0.000 | 932 | 4.78 |
| 14.8 | 0.000 | 0.000 | 1.419 | 0.000 | 0.000 | 0.000 | 0.000 | 0.000 | 0.000 | 0.001 | 0.000 | 2580 | 13.2 |
| 15.0 | 0.001 | 0.001 | 4.220 | 0.000 | 0.001 | 0.001 | 0.000 | 0.001 | 0.002 | 0.004 | 0.001 | 4130 | 21.2 |
| 15.2 | 0.001 | 0.000 | 2.939 | 0.000 | 0.001 | 0.000 | 0.000 | 0.001 | 0.001 | 0.003 | 0.000 | 4360 | 22.3 |
| 15.4 | 0.002 | 0.001 | 2.413 | 0.000 | 0.000 | 0.000 | 0.000 | 0.000 | 0.000 | 0.000 | 0.000 | 3910 | 20 |
| 15.6 | 0.003 | 0.001 | 2.860 | 0.000 | 0.000 | 0.000 | 0.000 | 0.000 | 0.000 | 0.000 | 0.000 | 3420 | 17.4 |
| 15.8 | 0.002 | 0.001 | 1.857 | 0.000 | 0.000 | 0.000 | 0.000 | 0.000 | 0.000 | 0.000 | 0.000 | 2420 | 12.3 |
| 16.0 | 0.000 | 0.000 | 0.421 | 0.000 | 0.000 | 0.000 | 0.000 | 0.000 | 0.000 | 0.000 | 0.000 | 1160 | 5.89 |
| 16.2 | 0.000 | 0.000 | 0.023 | 0.000 | 0.000 | 0.000 | 0.000 | 0.000 | 0.000 | 0.000 | 0.000 | 342 | 1.74 |
| 27.2 | 0.000 | 0.000 | 0.000 | 0.000 | 0.002 | 0.000 | 0.000 | 0.000 | 0.000 | 0.000 | 0.000 | 124 | 8.01 |
| 27.4 | 0.000 | 0.000 | 0.000 | 0.000 | 0.057 | 0.000 | 0.000 | 0.000 | 0.000 | 0.000 | 0.000 | 587 | 37.9 |
| 27.6 | 0.000 | 0.000 | 0.000 | 0.000 | 0.535 | 0.000 | 0.000 | 0.000 | 0.000 | 0.000 | 0.000 | 1670 | 108 |
| 27.8 | 0.000 | 0.000 | 0.000 | 0.000 | 1.730 | 0.000 | 0.000 | 0.000 | 0.000 | 0.000 | 0.000 | 2850 | 184 |
| 28.0 | 0.001 | 0.000 | 0.000 | 0.000 | 1.833 | 0.000 | 0.000 | 0.000 | 0.000 | 0.000 | 0.000 | 2890 | 187 |
| 28.2 | 0.000 | 0.000 | 0.000 | 0.000 | 0.567 | 0.000 | 0.000 | 0.000 | 0.000 | 0.000 | 0.000 | 1730 | 112 |
| 28.4 | 0.000 | 0.000 | 0.000 | 0.000 | 0.047 | 0.000 | 0.000 | 0.000 | 0.000 | 0.000 | 0.000 | 607 | 39.2 |
| 28.6 | 0.000 | 0.000 | 0.000 | 0.000 | 0.001 | 0.000 | 0.000 | 0.000 | 0.000 | 0.000 | 0.000 | 124 | 7.97 |

The peaks at 1.5 keV are below. A peak's place in LAK is the energy that has the same share of the electrons above it.

| Phase | Binding energy (eV) | In LAK (eV) | Height (b/eV per atom) | Made of |
| --- | --- | --- | --- | --- |
| S1 | 2.5 ± 0.1 | 2.6 | 1110 | W d 79% |
| S1 | 5.1 ± 0.1 | 5.2 | 23800 | Lu f 98% |
| S1 | 15.1 ± 0.1 | 15.2 | 4410 | Ga d 100% |
| S1 | 27.9 ± 0.1 | 27.8 | 3060 | Lu p 100% |

## LuGa2, a competing phase

In r²SCAN, on a 11×7×7 mesh, the Fermi level is at 6.2022 eV. The settings and the last cycles are below, and then, as a sample of VASP's projections, those of the highest filled band at the first k-point. The atoms are 4 Ga, 2 Lu, in that order.

```
ENCUT = 500
ISMEAR = 0
SIGMA = 0.1
METAGGA = R2SCAN
LORBIT = 1
RWIGS = 1.22 1.45

       N       E                     dE             d eps       ncg     rms          rms(c)
DAV:  16    -0.125746244748E+03   -0.15996E-04   -0.43714E-06 14092   0.111E-02    0.275E-02
DAV:  17    -0.125746242002E+03    0.27466E-05   -0.10446E-06 10744   0.862E-03
   1 F= -.12574624E+03 E0= -.12574000E+03  d E =-.124800E-01

band    51 # energy    4.91187254 # occ.  2.00000000
ion      s     py     pz     px    dxy    dyz    dz2    dxz  x2-y2  fy3x2   fxyz   fyz2    fz3   fxz2   fzx2    fx3    tot
    1  0.066  0.008  0.000  0.000  0.000  0.000  0.005  0.000  0.002  0.000  0.000  0.000  0.000  0.000  0.000  0.000  0.081
    2  0.066  0.008  0.000  0.000  0.000  0.000  0.005  0.000  0.002  0.000  0.000  0.000  0.000  0.000  0.000  0.000  0.081
    3  0.066  0.008  0.000  0.000  0.000  0.000  0.005  0.000  0.002  0.000  0.000  0.000  0.000  0.000  0.000  0.000  0.081
    4  0.066  0.008  0.000  0.000  0.000  0.000  0.005  0.000  0.002  0.000  0.000  0.000  0.000  0.000  0.000  0.000  0.081
    5  0.004  0.000  0.001  0.000  0.000  0.000  0.063  0.000  0.019  0.000  0.000  0.000  0.006  0.000  0.002  0.000  0.095
    6  0.004  0.000  0.001  0.000  0.000  0.000  0.063  0.000  0.019  0.000  0.000  0.000  0.006  0.000  0.002  0.000  0.095
tot    0.272  0.030  0.003  0.000  0.000  0.002  0.145  0.000  0.046  0.000  0.000  0.000  0.013  0.000  0.004  0.000  0.515
```

In LAK, on a 11×7×7 mesh, the Fermi level is at 6.4176 eV. The settings and the last cycles are below, and then, as a sample of VASP's projections, those of the highest filled band at the first k-point. The atoms are 4 Ga, 2 Lu, in that order.

```
ENCUT = 500
ISMEAR = 0
SIGMA = 0.1
METAGGA = LAK
LORBIT = 1
RWIGS = 1.22 1.45

       N       E                     dE             d eps       ncg     rms          rms(c)
DAV:  17     0.159220781083E+03   -0.88257E-05   -0.28344E-07  9950   0.360E-03    0.218E-03
DAV:  18     0.159220781634E+03    0.55107E-06   -0.21201E-07  9894   0.270E-03
   1 F= 0.15922078E+03 E0= 0.15922676E+03  d E =-.119546E-01

band    51 # energy    5.21748598 # occ.  2.00000000
ion      s     py     pz     px    dxy    dyz    dz2    dxz  x2-y2  fy3x2   fxyz   fyz2    fz3   fxz2   fzx2    fx3    tot
    1  0.067  0.006  0.001  0.000  0.000  0.000  0.005  0.000  0.002  0.000  0.000  0.000  0.000  0.000  0.000  0.000  0.081
    2  0.067  0.006  0.001  0.000  0.000  0.000  0.005  0.000  0.002  0.000  0.000  0.000  0.000  0.000  0.000  0.000  0.081
    3  0.067  0.006  0.001  0.000  0.000  0.000  0.005  0.000  0.002  0.000  0.000  0.000  0.000  0.000  0.000  0.000  0.081
    4  0.067  0.006  0.001  0.000  0.000  0.000  0.005  0.000  0.002  0.000  0.000  0.000  0.000  0.000  0.000  0.000  0.081
    5  0.003  0.000  0.001  0.000  0.000  0.000  0.065  0.000  0.016  0.000  0.000  0.000  0.006  0.000  0.001  0.000  0.093
    6  0.003  0.000  0.001  0.000  0.000  0.000  0.065  0.000  0.016  0.000  0.000  0.000  0.006  0.000  0.001  0.000  0.093
tot    0.273  0.024  0.006  0.000  0.000  0.001  0.152  0.000  0.039  0.000  0.000  0.000  0.013  0.000  0.003  0.000  0.511
```

The filled states of r²SCAN, per eV and atom, summed from VASP's projections with a Gaussian of standard deviation 0.15 eV, and the two spectra in barns per eV and atom, are below. Rows with next to no filled states are left out.

| Binding energy (eV) | Ga s | Ga p | Ga d | Lu s | Lu p | Lu d | Lu f | At 1.5 keV | At 6 keV |
| --- | --- | --- | --- | --- | --- | --- | --- | --- | --- |
| 0.0 | 0.004 | 0.025 | 0.007 | 0.001 | 0.004 | 0.057 | 0.001 | 129 | 3.6 |
| 0.2 | 0.010 | 0.049 | 0.012 | 0.002 | 0.007 | 0.102 | 0.002 | 205 | 5.79 |
| 0.4 | 0.015 | 0.063 | 0.015 | 0.003 | 0.010 | 0.116 | 0.002 | 251 | 7.14 |
| 0.6 | 0.016 | 0.067 | 0.014 | 0.004 | 0.010 | 0.100 | 0.002 | 257 | 7.37 |
| 0.8 | 0.016 | 0.068 | 0.013 | 0.005 | 0.009 | 0.086 | 0.002 | 244 | 7.04 |
| 1.0 | 0.015 | 0.070 | 0.011 | 0.005 | 0.008 | 0.074 | 0.002 | 232 | 6.65 |
| 1.2 | 0.014 | 0.083 | 0.010 | 0.004 | 0.009 | 0.070 | 0.003 | 223 | 6.34 |
| 1.4 | 0.011 | 0.087 | 0.008 | 0.003 | 0.009 | 0.060 | 0.003 | 213 | 5.94 |
| 1.6 | 0.007 | 0.088 | 0.006 | 0.002 | 0.009 | 0.048 | 0.003 | 209 | 5.72 |
| 1.8 | 0.007 | 0.106 | 0.006 | 0.002 | 0.011 | 0.046 | 0.003 | 225 | 6.14 |
| 2.0 | 0.011 | 0.138 | 0.007 | 0.003 | 0.015 | 0.052 | 0.004 | 252 | 6.92 |
| 2.2 | 0.012 | 0.148 | 0.007 | 0.004 | 0.017 | 0.050 | 0.005 | 262 | 7.25 |
| 2.4 | 0.012 | 0.123 | 0.006 | 0.006 | 0.014 | 0.038 | 0.005 | 249 | 6.96 |
| 2.6 | 0.017 | 0.110 | 0.006 | 0.008 | 0.011 | 0.034 | 0.005 | 234 | 6.62 |
| 2.8 | 0.021 | 0.105 | 0.006 | 0.010 | 0.010 | 0.030 | 0.006 | 224 | 6.41 |
| 3.0 | 0.020 | 0.098 | 0.005 | 0.012 | 0.010 | 0.026 | 0.006 | 210 | 6.08 |
| 3.2 | 0.021 | 0.078 | 0.005 | 0.011 | 0.008 | 0.020 | 0.006 | 188 | 5.5 |
| 3.4 | 0.021 | 0.059 | 0.004 | 0.010 | 0.006 | 0.015 | 0.006 | 172 | 5 |
| 3.6 | 0.023 | 0.059 | 0.004 | 0.012 | 0.006 | 0.014 | 0.007 | 170 | 4.79 |
| 3.8 | 0.026 | 0.054 | 0.003 | 0.011 | 0.005 | 0.013 | 0.009 | 175 | 4.7 |
| 4.0 | 0.027 | 0.047 | 0.003 | 0.010 | 0.004 | 0.012 | 0.011 | 192 | 4.65 |
| 4.2 | 0.028 | 0.041 | 0.003 | 0.009 | 0.004 | 0.011 | 0.015 | 285 | 5.1 |
| 4.4 | 0.036 | 0.040 | 0.003 | 0.008 | 0.003 | 0.011 | 0.029 | 991 | 9.03 |
| 4.6 | 0.039 | 0.041 | 0.003 | 0.009 | 0.003 | 0.011 | 0.077 | 5180 | 31.8 |
| 4.8 | 0.041 | 0.036 | 0.002 | 0.008 | 0.003 | 0.010 | 0.944 | 19000 | 107 |
| 5.0 | 0.036 | 0.031 | 0.002 | 0.006 | 0.003 | 0.008 | 7.301 | 40100 | 220 |
| 5.2 | 0.034 | 0.031 | 0.002 | 0.005 | 0.002 | 0.007 | 11.235 | 46700 | 256 |
| 5.4 | 0.047 | 0.025 | 0.002 | 0.003 | 0.002 | 0.007 | 3.211 | 29900 | 165 |
| 5.6 | 0.054 | 0.021 | 0.002 | 0.002 | 0.003 | 0.007 | 0.241 | 10700 | 61.4 |
| 5.8 | 0.054 | 0.019 | 0.002 | 0.002 | 0.002 | 0.007 | 0.035 | 2290 | 16 |
| 6.0 | 0.054 | 0.018 | 0.002 | 0.002 | 0.002 | 0.007 | 0.015 | 425 | 5.8 |
| 6.2 | 0.047 | 0.015 | 0.002 | 0.002 | 0.002 | 0.006 | 0.007 | 163 | 4.32 |
| 6.4 | 0.053 | 0.016 | 0.002 | 0.002 | 0.002 | 0.006 | 0.005 | 126 | 4.33 |
| 6.6 | 0.062 | 0.018 | 0.003 | 0.003 | 0.003 | 0.007 | 0.004 | 123 | 4.77 |
| 6.8 | 0.069 | 0.018 | 0.003 | 0.003 | 0.003 | 0.008 | 0.003 | 128 | 5.32 |
| 7.0 | 0.084 | 0.018 | 0.003 | 0.003 | 0.003 | 0.009 | 0.002 | 132 | 5.76 |
| 7.2 | 0.082 | 0.015 | 0.003 | 0.002 | 0.003 | 0.009 | 0.001 | 132 | 5.98 |
| 7.4 | 0.082 | 0.014 | 0.003 | 0.003 | 0.004 | 0.007 | 0.001 | 135 | 6.32 |
| 7.6 | 0.104 | 0.015 | 0.004 | 0.003 | 0.005 | 0.008 | 0.001 | 144 | 6.91 |
| 7.8 | 0.108 | 0.015 | 0.004 | 0.003 | 0.005 | 0.007 | 0.001 | 148 | 7.23 |
| 8.0 | 0.101 | 0.012 | 0.004 | 0.003 | 0.005 | 0.005 | 0.001 | 144 | 7.1 |
| 8.2 | 0.097 | 0.010 | 0.004 | 0.004 | 0.006 | 0.004 | 0.001 | 135 | 6.75 |
| 8.4 | 0.093 | 0.010 | 0.003 | 0.004 | 0.005 | 0.003 | 0.000 | 122 | 6.17 |
| 8.6 | 0.073 | 0.008 | 0.003 | 0.004 | 0.004 | 0.002 | 0.000 | 104 | 5.35 |
| 14.4 | 0.000 | 0.000 | 0.007 | 0.000 | 0.000 | 0.000 | 0.000 | 459 | 2.32 |
| 14.6 | 0.000 | 0.000 | 0.314 | 0.000 | 0.000 | 0.000 | 0.000 | 2130 | 10.8 |
| 14.8 | 0.001 | 0.001 | 3.191 | 0.000 | 0.000 | 0.000 | 0.000 | 5930 | 30.1 |
| 15.0 | 0.005 | 0.003 | 8.818 | 0.000 | 0.001 | 0.001 | 0.000 | 10400 | 52.7 |
| 15.2 | 0.008 | 0.004 | 10.414 | 0.001 | 0.002 | 0.002 | 0.000 | 12000 | 60.9 |
| 15.4 | 0.006 | 0.004 | 7.411 | 0.001 | 0.001 | 0.001 | 0.000 | 9350 | 47.6 |
| 15.6 | 0.001 | 0.001 | 2.190 | 0.000 | 0.000 | 0.000 | 0.000 | 4840 | 24.6 |
| 15.8 | 0.000 | 0.000 | 0.170 | 0.000 | 0.000 | 0.000 | 0.000 | 1580 | 8.03 |
| 16.0 | 0.000 | 0.000 | 0.003 | 0.000 | 0.000 | 0.000 | 0.000 | 310 | 1.58 |
| 27.4 | 0.000 | 0.000 | 0.000 | 0.000 | 0.023 | 0.000 | 0.000 | 869 | 56.1 |
| 27.6 | 0.000 | 0.000 | 0.000 | 0.000 | 0.627 | 0.000 | 0.000 | 3000 | 194 |
| 27.8 | 0.001 | 0.000 | 0.000 | 0.000 | 3.511 | 0.000 | 0.000 | 5780 | 373 |
| 28.0 | 0.001 | 0.001 | 0.000 | 0.000 | 4.223 | 0.000 | 0.000 | 6210 | 401 |
| 28.2 | 0.000 | 0.000 | 0.000 | 0.000 | 1.109 | 0.000 | 0.000 | 3720 | 240 |
| 28.4 | 0.000 | 0.000 | 0.000 | 0.000 | 0.062 | 0.000 | 0.000 | 1250 | 80.4 |
| 28.6 | 0.000 | 0.000 | 0.000 | 0.000 | 0.001 | 0.000 | 0.000 | 232 | 15 |

The peaks at 1.5 keV are below. A peak's place in LAK is the energy that has the same share of the electrons above it.

| Phase | Binding energy (eV) | In LAK (eV) | Height (b/eV per atom) | Made of |
| --- | --- | --- | --- | --- |
| LuGa2 | 0.5 ± <0.1 | 0.5 | 258 | Lu d 52%, Ga p 21% |
| LuGa2 | 2.2 ± 0.1 | 2.3 | 262 | Ga p 45%, Lu d 23%, Lu f 12% |
| LuGa2 | 5.2 ± 0.1 | 5.3 | 46700 | Lu f 100% |
| LuGa2 | 7.8 ± 0.1 | 7.9 | 148 | Ga s 70% |
| LuGa2 | 15.2 ± 0.1 | 15.3 | 12000 | Ga d 100% |
| LuGa2 | 27.9 ± 0.1 | 27.8 | 6450 | Lu p 100% |

## W, a competing phase

In r²SCAN, on a 17×17×17 mesh, the Fermi level is at 12.5849 eV. The settings and the last cycles are below, and then, as a sample of VASP's projections, those of the highest filled band at the first k-point. The atoms are 1 W, in that order.

```
ENCUT = 500
ISMEAR = 0
SIGMA = 0.1
METAGGA = R2SCAN
LORBIT = 1
RWIGS = 1.45

       N       E                     dE             d eps       ncg     rms          rms(c)
DAV:   5    -0.534733719940E+02    0.10295E-04   -0.22105E-05  5058   0.471E-02    0.343E-02
DAV:   6    -0.534733711907E+02    0.80332E-06   -0.11546E-06  3406   0.119E-02
   1 F= -.53473371E+02 E0= -.53472303E+02  d E =-.213651E-02

band     8 # energy   11.23741747 # occ.  2.00000000
ion      s     py     pz     px    dxy    dyz    dz2    dxz  x2-y2  fy3x2   fxyz   fyz2    fz3   fxz2   fzx2    fx3    tot
    1  0.000  0.000  0.000  0.000  0.014  0.448  0.000  0.448  0.000  0.000  0.000  0.000  0.000  0.000  0.000  0.000  0.910
```

In LAK, on a 17×17×17 mesh, the Fermi level is at 12.8926 eV. The settings and the last cycles are below, and then, as a sample of VASP's projections, those of the highest filled band at the first k-point. The atoms are 1 W, in that order.

```
ENCUT = 500
ISMEAR = 0
SIGMA = 0.1
METAGGA = LAK
LORBIT = 1
RWIGS = 1.45

       N       E                     dE             d eps       ncg     rms          rms(c)
DAV:   6     0.445957629220E+02   -0.14985E-04   -0.16981E-05  5292   0.427E-02    0.116E-01
DAV:   7     0.445957628779E+02   -0.44070E-07   -0.11710E-06  4204   0.114E-02
   1 F= 0.44595763E+02 E0= 0.44596841E+02  d E =-.215548E-02

band     8 # energy   11.54211918 # occ.  2.00000000
ion      s     py     pz     px    dxy    dyz    dz2    dxz  x2-y2  fy3x2   fxyz   fyz2    fz3   fxz2   fzx2    fx3    tot
    1  0.000  0.000  0.000  0.000  0.907  0.001  0.000  0.001  0.000  0.000  0.000  0.000  0.000  0.000  0.000  0.000  0.908
```

The filled states of r²SCAN, per eV and atom, summed from VASP's projections with a Gaussian of standard deviation 0.15 eV, and the two spectra in barns per eV and atom, are below. Rows with next to no filled states are left out.

| Binding energy (eV) | W s | W p | W d | W f | At 1.5 keV | At 6 keV |
| --- | --- | --- | --- | --- | --- | --- |
| -0.4 | 0.000 | 0.000 | 0.003 | 0.000 | 36.5 | 1.24 |
| -0.2 | 0.000 | 0.002 | 0.036 | 0.002 | 116 | 4.01 |
| 0.0 | 0.001 | 0.016 | 0.135 | 0.005 | 228 | 8.15 |
| 0.2 | 0.002 | 0.046 | 0.172 | 0.007 | 302 | 11.1 |
| 0.4 | 0.002 | 0.043 | 0.116 | 0.006 | 331 | 12.5 |
| 0.6 | 0.002 | 0.047 | 0.168 | 0.007 | 390 | 14.6 |
| 0.8 | 0.005 | 0.054 | 0.241 | 0.010 | 483 | 18.1 |
| 1.0 | 0.012 | 0.074 | 0.249 | 0.012 | 580 | 21.9 |
| 1.2 | 0.014 | 0.093 | 0.296 | 0.013 | 702 | 26.3 |
| 1.4 | 0.009 | 0.087 | 0.401 | 0.012 | 882 | 32.2 |
| 1.6 | 0.008 | 0.088 | 0.529 | 0.014 | 1150 | 41 |
| 1.8 | 0.016 | 0.113 | 0.707 | 0.022 | 1500 | 53.7 |
| 2.0 | 0.027 | 0.185 | 0.979 | 0.031 | 1830 | 65.9 |
| 2.2 | 0.028 | 0.199 | 1.028 | 0.030 | 1920 | 69.1 |
| 2.4 | 0.018 | 0.138 | 0.835 | 0.023 | 1770 | 62.9 |
| 2.6 | 0.015 | 0.105 | 0.737 | 0.019 | 1600 | 56.3 |
| 2.8 | 0.017 | 0.096 | 0.776 | 0.018 | 1570 | 54.3 |
| 3.0 | 0.013 | 0.082 | 0.785 | 0.017 | 1670 | 57.3 |
| 3.2 | 0.007 | 0.088 | 0.966 | 0.018 | 1910 | 64.6 |
| 3.4 | 0.005 | 0.113 | 1.219 | 0.019 | 2090 | 70.3 |
| 3.6 | 0.004 | 0.095 | 1.124 | 0.013 | 1940 | 65.3 |
| 3.8 | 0.007 | 0.062 | 0.793 | 0.009 | 1460 | 49.2 |
| 4.0 | 0.010 | 0.037 | 0.346 | 0.005 | 916 | 31.2 |
| 4.2 | 0.011 | 0.027 | 0.209 | 0.004 | 629 | 22 |
| 4.4 | 0.023 | 0.031 | 0.277 | 0.005 | 669 | 24 |
| 4.6 | 0.058 | 0.054 | 0.451 | 0.007 | 875 | 31.9 |
| 4.8 | 0.077 | 0.066 | 0.538 | 0.008 | 1050 | 38.7 |
| 5.0 | 0.089 | 0.060 | 0.537 | 0.008 | 1120 | 41.6 |
| 5.2 | 0.123 | 0.066 | 0.557 | 0.008 | 1070 | 40.5 |
| 5.4 | 0.102 | 0.048 | 0.390 | 0.005 | 939 | 36.2 |
| 5.6 | 0.103 | 0.037 | 0.359 | 0.004 | 829 | 32.7 |
| 5.8 | 0.147 | 0.050 | 0.342 | 0.003 | 757 | 31 |
| 6.0 | 0.140 | 0.042 | 0.261 | 0.002 | 673 | 28.3 |
| 6.2 | 0.128 | 0.029 | 0.237 | 0.002 | 585 | 25.3 |
| 6.4 | 0.137 | 0.030 | 0.196 | 0.001 | 501 | 22.5 |
| 6.6 | 0.146 | 0.034 | 0.146 | 0.001 | 393 | 18.7 |
| 6.8 | 0.098 | 0.024 | 0.061 | 0.001 | 262 | 13.4 |
| 7.0 | 0.064 | 0.016 | 0.023 | 0.000 | 162 | 9.05 |
| 7.2 | 0.066 | 0.016 | 0.016 | 0.000 | 118 | 7.22 |
| 7.4 | 0.076 | 0.017 | 0.014 | 0.000 | 102 | 6.53 |
| 7.6 | 0.059 | 0.012 | 0.008 | 0.000 | 85.6 | 5.65 |
| 7.8 | 0.049 | 0.009 | 0.005 | 0.000 | 70.4 | 4.76 |
| 8.0 | 0.047 | 0.008 | 0.004 | 0.000 | 62.3 | 4.31 |
| 8.2 | 0.053 | 0.008 | 0.003 | 0.000 | 57.6 | 4.06 |
| 8.4 | 0.043 | 0.006 | 0.002 | 0.000 | 51 | 3.64 |
| 8.6 | 0.038 | 0.005 | 0.001 | 0.000 | 43.7 | 3.16 |
| 8.8 | 0.035 | 0.004 | 0.001 | 0.000 | 38.6 | 2.82 |
| 9.0 | 0.036 | 0.003 | 0.001 | 0.000 | 34.7 | 2.57 |
| 9.2 | 0.030 | 0.002 | 0.000 | 0.000 | 30.2 | 2.25 |
| 9.4 | 0.024 | 0.002 | 0.000 | 0.000 | 25.2 | 1.89 |
| 9.6 | 0.023 | 0.001 | 0.000 | 0.000 | 20.8 | 1.57 |
| 9.8 | 0.018 | 0.001 | 0.000 | 0.000 | 16 | 1.22 |
| 10.0 | 0.011 | 0.000 | 0.000 | 0.000 | 10.5 | 0.795 |
| 10.2 | 0.005 | 0.000 | 0.000 | 0.000 | 5.34 | 0.407 |

The peaks at 1.5 keV are below. A peak's place in LAK is the energy that has the same share of the electrons above it.

| Phase | Binding energy (eV) | In LAK (eV) | Height (b/eV per atom) | Made of |
| --- | --- | --- | --- | --- |
| W | 2.2 ± 0.1 | 2.3 | 1920 | W d 88%, W p 11% |
| W | 3.4 ± 0.1 | 3.5 | 2090 | W d 94% |
| W | 5.0 ± 0.1 | 5.1 | 1120 | W d 86% |

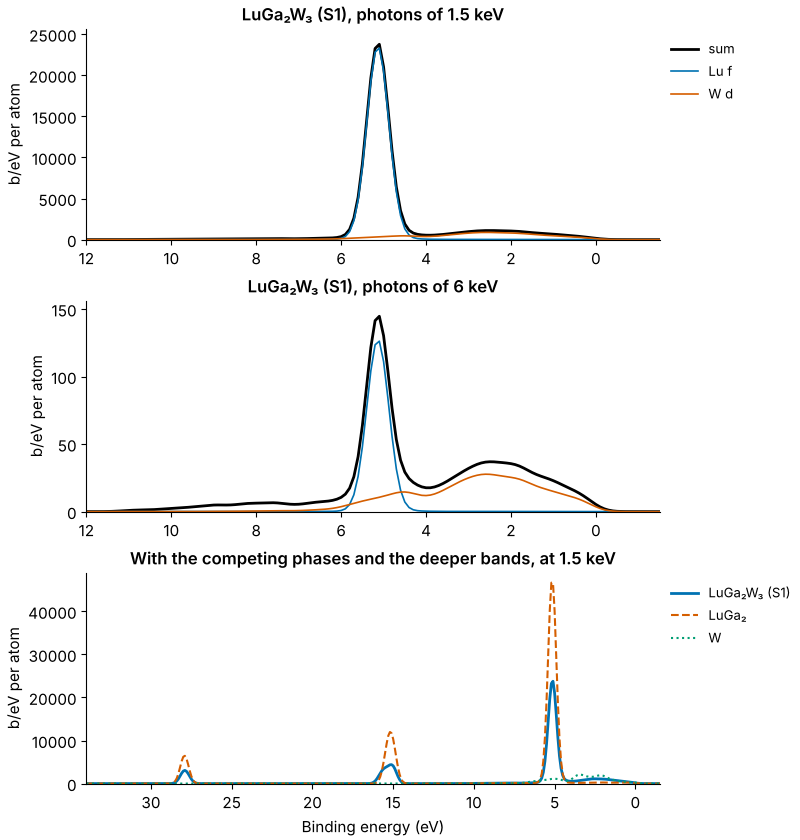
The valence photoemission of LuGa2W3 (S1) in r²SCAN without spin–orbit coupling, by orbital at two photon energies, and beside its competing phases. Each crystal's energies are counted from its own valence top, or Fermi level if it has no gap, and lines are drawn 0.6 eV wide. The first two panels are scaled to the upper band, so a deeper peak may run off them.

## Wall times

Each is the whole time from the start to the converged result. Like runs can differ several times over from one machine to another.

```
VASP, r²SCAN, valence states, LuGa2W3 (S1), 24 atoms, 500 eV, 9×6×3 k-points: 135.2 min on 16 virtual CPU cores (AMD EPYC)
VASP, LAK, valence states, LuGa2W3 (S1), 24 atoms, 500 eV, 9×6×3 k-points: 53.0 min on 16 virtual CPU cores (AMD EPYC)
VASP, r²SCAN, valence states, LuGa2, 6 atoms, 500 eV, 11×7×7 k-points: 15.1 min on 16 virtual CPU cores (Intel(R) Xeon(R) Processor)
VASP, LAK, valence states, LuGa2, 6 atoms, 500 eV, 11×7×7 k-points: 4.0 min on 16 virtual CPU cores (AMD EPYC)
VASP, r²SCAN, valence states, W, 1 atoms, 500 eV, 17×17×17 k-points: 0.25 min on 16 virtual CPU cores (Intel(R) Xeon(R) Processor @ 2.80GHz)
VASP, LAK, valence states, W, 1 atoms, 500 eV, 17×17×17 k-points: 0.22 min on 16 virtual CPU cores (AMD EPYC)
```
